# Absorption with the atoms in motion: Be6Si2SeCl24, polymorph F2

The nominal charges in Be6Si2SeCl24 are Be +2, Si +4, Se +4 and Cl -1.

## Absorption with the atoms in motion, of Be6Si2SeCl24 in polymorph F2

Structure: F2-1 (P1), 33 atoms; these results are for that ordering alone

Displacing a supercell's atoms lets light drive transitions that the static crystal forbids, by momentum or by symmetry, and it shifts and smears the allowed ones. So the independent-particle spectrum of the main supercell of 66 atoms, from the calculation of the gap against temperature, is compared at rest and as displaced for 300 K. Each is VASP's, in r²SCAN+rVV10 at the held density, on a 3×2×2 mesh of 6 distinct wave vectors, with Gaussians of 0.1 eV. It is used up to 6.90 eV, within which the empty bands cover every transition. The density comes from one wave vector and the mesh need not have the crystal's symmetry, so directions that should be alike can differ a little.

### At rest

The least gap on the mesh is 2.9003 eV. VASP printed these diagonal components:

```
  frequency dependent IMAGINARY DIELECTRIC FUNCTION (independent particle, no local field effects) density-density
     E(ev)      X         Y         Z
    1.500000    0.000000    0.000000    0.000000
    1.600000    0.000000    0.000000    0.000000
    1.700000    0.000000    0.000000    0.000000
    1.800000    0.000000    0.000000    0.000000
    1.900000    0.000000    0.000000    0.000000
    2.000000    0.000000    0.000000    0.000000
    2.100000    0.000000    0.000000    0.000000
    2.200000    0.000000    0.000000    0.000000
    2.300000    0.000000    0.000000    0.000000
    2.400000    0.000000    0.000000    0.000000
    2.500000    0.000000    0.000000    0.000000
    2.600000    0.000002    0.000000    0.000001
    2.700000    0.000510    0.000161    0.000204
    2.800000    0.024712    0.007955    0.010521
    2.900000    0.180964    0.061289    0.085914
    3.000000    0.213724    0.081640    0.118850
    3.100000    0.091827    0.130952    0.128271
    3.200000    0.434035    0.565191    0.555821
    3.300000    0.690276    0.491255    0.542305
    3.400000    0.747456    0.259713    0.329577
    3.500000    0.937561    0.297685    0.374653
    3.600000    0.717952    0.268539    0.377617
    3.700000    0.376914    0.131826    0.154077
    3.800000    0.175000    0.077854    0.034093
    3.900000    0.129567    0.146853    0.098381
    4.000000    1.183788    0.588076    0.643208
    4.100000    3.864510    1.546400    1.840110
    4.200000    4.802416    1.831964    2.214997
    4.300000    1.985381    1.054273    1.139327
    4.400000    0.567625    0.951658    0.731729
    4.500000    1.212548    1.224507    0.980880
    4.600000    1.503102    1.033079    0.914661
    4.700000    2.440367    1.266439    1.352100
    4.800000    1.895213    1.112736    1.143772
    4.900000    1.381983    1.013090    0.977650
    5.000000    1.132515    1.047060    0.923229
    5.100000    0.463694    0.733964    0.681261
    5.200000    0.402867    0.627316    0.678909
    5.300000    0.456253    0.839522    0.805712
    5.400000    0.478369    0.943168    0.810996
    5.500000    0.417488    0.841777    0.657233
    5.600000    0.356151    0.889964    0.547939
    5.700000    0.395873    0.790933    0.564565
    5.800000    0.356476    0.552030    0.608485
    5.900000    0.276064    0.362555    0.540658
    6.000000    0.241515    0.273335    0.375729
    6.100000    0.230556    0.227025    0.227195
    6.200000    0.245431    0.221064    0.231905
    6.300000    0.240865    0.204234    0.302056
    6.400000    0.206175    0.170834    0.263954
    6.500000    0.179520    0.151631    0.215168
    6.600000    0.193906    0.194466    0.177551
    6.700000    0.255550    0.310076    0.173554
    6.800000    0.376468    0.451046    0.219331
    6.900000    0.426882    0.555424    0.279350
```

### At 300 K, pattern 1, forward

The least gap on the mesh is 2.3417 eV. VASP printed these diagonal components:

```
  frequency dependent IMAGINARY DIELECTRIC FUNCTION (independent particle, no local field effects) density-density
     E(ev)      X         Y         Z
    1.500000    0.000000    0.000000    0.000000
    1.600000    0.000000    0.000000    0.000000
    1.700000    0.000000    0.000000    0.000000
    1.800000    0.000000    0.000000    0.000000
    1.900000    0.000000    0.000000    0.000000
    2.000000    0.000000    0.000000    0.000000
    2.100000    0.000095    0.000004    0.000002
    2.200000    0.004827    0.000175    0.000116
    2.300000    0.033379    0.001203    0.000806
    2.400000    0.031996    0.002446    0.002629
    2.500000    0.016502    0.028594    0.039675
    2.600000    0.064947    0.116756    0.158707
    2.700000    0.094347    0.093905    0.128878
    2.800000    0.114529    0.023800    0.068529
    2.900000    0.371660    0.043308    0.309080
    3.000000    0.257765    0.090994    0.539479
    3.100000    0.135878    0.346573    0.338237
    3.200000    0.237656    0.404885    0.296632
    3.300000    0.344682    0.318294    0.274403
    3.400000    0.431960    0.784216    0.357487
    3.500000    0.419815    0.682869    0.294502
    3.600000    0.835316    0.377837    0.368750
    3.700000    2.077527    0.718352    1.071659
    3.800000    2.706456    1.188333    1.634210
    3.900000    1.296154    0.842303    0.827320
    4.000000    0.765590    0.606858    0.722620
    4.100000    0.807035    0.661945    0.978753
    4.200000    0.542980    0.524166    0.650627
    4.300000    0.855927    0.610953    0.801664
    4.400000    3.223554    1.274303    1.526328
    4.500000    4.279811    1.553246    1.798328
    4.600000    1.571210    0.988859    1.188395
    4.700000    1.127316    1.073740    1.307264
    4.800000    0.989764    1.070379    1.164011
    4.900000    0.446961    0.778403    0.757024
    5.000000    0.346327    0.737636    0.660714
    5.100000    0.374592    0.776323    0.569603
    5.200000    0.387866    0.762947    0.552745
    5.300000    0.442312    0.730744    0.734988
    5.400000    0.744832    0.735623    0.899054
    5.500000    0.957866    0.744427    0.838280
    5.600000    0.645675    0.679944    0.649854
    5.700000    0.516619    0.647090    0.587794
    5.800000    0.512613    0.605439    0.517481
    5.900000    0.432388    0.563504    0.500389
    6.000000    0.325493    0.517497    0.507648
    6.100000    0.234040    0.422362    0.424739
    6.200000    0.233731    0.328230    0.325131
    6.300000    0.299198    0.288812    0.318590
    6.400000    0.371289    0.324722    0.361686
    6.500000    0.371745    0.381647    0.393487
    6.600000    0.378505    0.399596    0.385011
    6.700000    0.400508    0.409958    0.401155
    6.800000    0.471829    0.466479    0.477504
    6.900000    0.610046    0.548460    0.559716
```

### At 300 K, pattern 1, reversed

The least gap on the mesh is 2.1852 eV. VASP printed these diagonal components:

```
  frequency dependent IMAGINARY DIELECTRIC FUNCTION (independent particle, no local field effects) density-density
     E(ev)      X         Y         Z
    1.500000    0.000000    0.000000    0.000000
    1.600000    0.000000    0.000000    0.000000
    1.700000    0.000000    0.000000    0.000000
    1.800000    0.000000    0.000000    0.000000
    1.900000    0.000009    0.000000    0.000001
    2.000000    0.001121    0.000033    0.000063
    2.100000    0.020429    0.000831    0.001168
    2.200000    0.090962    0.006033    0.005570
    2.300000    0.243500    0.015472    0.014198
    2.400000    0.388744    0.021754    0.023661
    2.500000    0.364362    0.058124    0.038698
    2.600000    0.375786    0.173659    0.093926
    2.700000    0.447749    0.264521    0.144487
    2.800000    0.542656    0.277962    0.119537
    2.900000    0.542715    0.382118    0.141910
    3.000000    0.436817    0.467472    0.222024
    3.100000    0.226923    0.367068    0.266723
    3.200000    0.182359    0.325856    0.322867
    3.300000    0.342041    0.458053    0.511990
    3.400000    0.413618    0.547319    0.684868
    3.500000    0.394658    0.615422    0.702911
    3.600000    0.513244    0.793518    0.707226
    3.700000    1.041606    1.050111    0.970095
    3.800000    1.110316    0.957303    0.702529
    3.900000    1.833630    1.145807    0.720643
    4.000000    3.609568    1.564956    1.247452
    4.100000    2.649395    1.159389    0.883817
    4.200000    2.519137    1.129068    0.807566
    4.300000    2.034135    1.147001    0.860131
    4.400000    1.746111    1.028409    0.907977
    4.500000    2.718182    1.162124    1.203386
    4.600000    1.946854    1.205614    1.055812
    4.700000    0.983946    0.962853    0.728308
    4.800000    1.004558    0.939553    0.816629
    4.900000    0.897269    0.926573    0.924972
    5.000000    0.527814    0.795791    0.861513
    5.100000    0.460071    0.663835    0.752531
    5.200000    0.459333    0.552414    0.709543
    5.300000    0.407634    0.493247    0.627627
    5.400000    0.387994    0.454915    0.632179
    5.500000    0.377177    0.377370    0.591659
    5.600000    0.402113    0.325906    0.544852
    5.700000    0.468674    0.298457    0.482255
    5.800000    0.414307    0.276507    0.428048
    5.900000    0.351284    0.306688    0.517858
    6.000000    0.402757    0.366392    0.712088
    6.100000    0.545238    0.464534    0.984330
    6.200000    0.575525    0.526158    1.088800
    6.300000    0.405009    0.463224    0.697341
    6.400000    0.371679    0.457695    0.454283
    6.500000    0.467657    0.585178    0.427172
    6.600000    0.479555    0.683146    0.426400
    6.700000    0.529280    0.669164    0.489710
    6.800000    0.615686    0.656951    0.527689
    6.900000    0.644245    0.785002    0.563905
```

### At 300 K, pattern 2, forward

The least gap on the mesh is 2.7129 eV. VASP printed these diagonal components:

```
  frequency dependent IMAGINARY DIELECTRIC FUNCTION (independent particle, no local field effects) density-density
     E(ev)      X         Y         Z
    1.500000    0.000000    0.000000    0.000000
    1.600000    0.000000    0.000000    0.000000
    1.700000    0.000000    0.000000    0.000000
    1.800000    0.000000    0.000000    0.000000
    1.900000    0.000000    0.000000    0.000000
    2.000000    0.000000    0.000000    0.000000
    2.100000    0.000000    0.000000    0.000000
    2.200000    0.000000    0.000000    0.000000
    2.300000    0.000000    0.000000    0.000000
    2.400000    0.000011    0.000001    0.000003
    2.500000    0.002253    0.000115    0.000660
    2.600000    0.062695    0.004044    0.018390
    2.700000    0.238898    0.029784    0.071488
    2.800000    0.138289    0.055971    0.075994
    2.900000    0.122753    0.108328    0.145960
    3.000000    0.312499    0.213921    0.151598
    3.100000    0.461404    0.186844    0.293902
    3.200000    0.749904    0.319287    0.410371
    3.300000    0.631458    0.245443    0.347410
    3.400000    0.630829    0.212805    0.527438
    3.500000    0.785896    0.270613    0.475099
    3.600000    0.999182    0.363206    0.337918
    3.700000    1.171294    0.303701    0.350651
    3.800000    2.571707    0.602353    0.848775
    3.900000    3.110370    0.924600    1.284146
    4.000000    3.938557    1.060509    1.460070
    4.100000    3.699846    1.127869    1.417803
    4.200000    1.970871    0.769356    0.935426
    4.300000    2.580776    0.930637    1.172877
    4.400000    1.880262    0.797855    0.931100
    4.500000    0.787408    0.551552    0.593249
    4.600000    0.656491    0.597555    0.675855
    4.700000    0.568840    0.710668    0.863905
    4.800000    0.701390    1.016493    1.174697
    4.900000    0.553449    1.031741    0.939778
    5.000000    0.432092    0.906550    0.697672
    5.100000    0.448318    0.862536    0.748843
    5.200000    0.470706    0.929675    0.843382
    5.300000    0.436465    1.003497    0.787872
    5.400000    0.448108    0.982962    0.714709
    5.500000    0.465756    1.053661    0.593212
    5.600000    0.437674    1.064744    0.542419
    5.700000    0.367283    1.122107    0.549529
    5.800000    0.366559    1.101845    0.557841
    5.900000    0.362724    0.688897    0.505166
    6.000000    0.326797    0.501035    0.489680
    6.100000    0.329899    0.470536    0.445396
    6.200000    0.366358    0.487268    0.502891
    6.300000    0.395161    0.487593    0.662775
    6.400000    0.361467    0.456295    0.549070
    6.500000    0.346618    0.455699    0.430287
    6.600000    0.361954    0.468611    0.411591
    6.700000    0.380652    0.524043    0.438674
    6.800000    0.432501    0.552266    0.501174
    6.900000    0.520716    0.598603    0.564925
```

### At 300 K, pattern 2, reversed

The least gap on the mesh is 2.2964 eV. VASP printed these diagonal components:

```
  frequency dependent IMAGINARY DIELECTRIC FUNCTION (independent particle, no local field effects) density-density
     E(ev)      X         Y         Z
    1.500000    0.000000    0.000000    0.000000
    1.600000    0.000000    0.000000    0.000000
    1.700000    0.000000    0.000000    0.000000
    1.800000    0.000000    0.000000    0.000000
    1.900000    0.000000    0.000000    0.000000
    2.000000    0.000034    0.000000    0.000001
    2.100000    0.005342    0.000019    0.000154
    2.200000    0.113882    0.000487    0.003290
    2.300000    0.334686    0.006502    0.010646
    2.400000    0.166695    0.053355    0.016178
    2.500000    0.126571    0.151792    0.049635
    2.600000    0.301976    0.387737    0.177917
    2.700000    0.379949    0.386679    0.308407
    2.800000    0.545480    0.271463    0.387640
    2.900000    0.305038    0.242148    0.219523
    3.000000    0.158775    0.506342    0.405135
    3.100000    0.294120    0.569657    0.684930
    3.200000    0.627229    0.522498    0.532154
    3.300000    0.841583    0.638247    0.423016
    3.400000    0.500930    0.615033    0.294889
    3.500000    0.278685    0.540332    0.157101
    3.600000    0.232000    0.462989    0.166724
    3.700000    0.278332    0.499477    0.283485
    3.800000    0.302583    0.635977    0.374460
    3.900000    0.286694    0.758942    0.432171
    4.000000    0.328317    0.762622    0.431666
    4.100000    0.763731    0.847308    0.687958
    4.200000    2.660458    1.812591    1.926736
    4.300000    4.051759    2.273168    2.432018
    4.400000    3.071933    1.743254    1.786187
    4.500000    2.287947    1.496984    1.750388
    4.600000    1.565479    1.118977    1.411805
    4.700000    1.407086    1.062398    1.173181
    4.800000    0.982754    0.949418    0.915714
    4.900000    1.040587    0.798237    0.827171
    5.000000    1.469299    0.840944    0.832310
    5.100000    1.069004    0.781358    0.621061
    5.200000    0.631192    0.738723    0.516331
    5.300000    0.481464    0.645338    0.511031
    5.400000    0.393242    0.426527    0.458952
    5.500000    0.367793    0.281243    0.479471
    5.600000    0.359704    0.217029    0.468736
    5.700000    0.359193    0.242571    0.468919
    5.800000    0.344876    0.251240    0.531252
    5.900000    0.269739    0.195403    0.387796
    6.000000    0.238645    0.199884    0.230640
    6.100000    0.229476    0.244790    0.173865
    6.200000    0.257089    0.260111    0.188226
    6.300000    0.302617    0.211883    0.311046
    6.400000    0.337780    0.218306    0.396496
    6.500000    0.356848    0.291351    0.380719
    6.600000    0.421469    0.363826    0.391426
    6.700000    0.504769    0.461063    0.440154
    6.800000    0.498091    0.494663    0.451325
    6.900000    0.455230    0.581794    0.414120
```

### The onset and the weight

VASP's data file has the same curves more finely. Averaged over the three directions, over steps of 0.02 eV, and over each pair of arrangements, they are:

```
E (eV), at rest, pattern 1, pattern 2
1.98 0.0000 0.0001 0.0000
2.00 0.0000 0.0002 0.0000
2.02 0.0000 0.0004 0.0000
2.04 0.0000 0.0008 0.0001
2.06 0.0000 0.0015 0.0002
2.08 0.0000 0.0024 0.0004
2.10 0.0000 0.0038 0.0009
2.12 0.0000 0.0056 0.0020
2.14 0.0000 0.0079 0.0041
2.16 0.0000 0.0106 0.0074
2.18 0.0000 0.0140 0.0126
2.20 0.0000 0.0180 0.0197
2.22 0.0000 0.0228 0.0286
2.24 0.0000 0.0286 0.0383
2.26 0.0000 0.0353 0.0475
2.28 0.0000 0.0431 0.0546
2.30 0.0000 0.0514 0.0584
2.32 0.0000 0.0598 0.0584
2.34 0.0000 0.0674 0.0550
2.36 0.0000 0.0733 0.0497
2.38 0.0000 0.0769 0.0440
2.40 0.0000 0.0784 0.0395
2.42 0.0000 0.0786 0.0370
2.44 0.0000 0.0786 0.0371
2.46 0.0000 0.0800 0.0399
2.48 0.0000 0.0840 0.0458
2.50 0.0000 0.0912 0.0554
2.52 0.0000 0.1018 0.0693
2.54 0.0000 0.1153 0.0877
2.56 0.0000 0.1309 0.1099
2.58 0.0000 0.1475 0.1343
2.60 0.0000 0.1638 0.1586
2.62 0.0000 0.1782 0.1807
2.64 0.0000 0.1892 0.1992
2.66 0.0000 0.1958 0.2139
2.68 0.0001 0.1977 0.2258
2.70 0.0003 0.1955 0.2358
2.72 0.0008 0.1909 0.2444
2.74 0.0018 0.1860 0.2511
2.76 0.0039 0.1833 0.2544
2.78 0.0079 0.1847 0.2528
2.80 0.0147 0.1915 0.2455
2.82 0.0253 0.2044 0.2333
2.84 0.0407 0.2229 0.2183
2.86 0.0608 0.2461 0.2040
2.88 0.0845 0.2721 0.1940
2.90 0.1092 0.2983 0.1912
2.92 0.1314 0.3213 0.1973
2.94 0.1473 0.3381 0.2123
2.96 0.1540 0.3462 0.2347
2.98 0.1503 0.3449 0.2620
3.00 0.1377 0.3354 0.2913
3.02 0.1201 0.3209 0.3202
3.04 0.1028 0.3052 0.3471
3.06 0.0926 0.2920 0.3714
3.08 0.0959 0.2836 0.3938
3.10 0.1185 0.2805 0.4152
3.12 0.1643 0.2814 0.4369
3.14 0.2338 0.2843 0.4598
3.16 0.3228 0.2878 0.4836
3.18 0.4219 0.2912 0.5067
3.20 0.5171 0.2952 0.5265
3.22 0.5932 0.3014 0.5402
3.24 0.6377 0.3117 0.5460
3.26 0.6455 0.3272 0.5435
3.28 0.6205 0.3485 0.5343
3.30 0.5743 0.3752 0.5211
3.32 0.5222 0.4063 0.5068
3.34 0.4780 0.4405 0.4934
3.36 0.4501 0.4756 0.4820
3.38 0.4405 0.5086 0.4724
3.40 0.4462 0.5360 0.4636
3.42 0.4621 0.5538 0.4546
3.44 0.4829 0.5596 0.4448
3.46 0.5044 0.5532 0.4346
3.48 0.5231 0.5377 0.4252
3.50 0.5361 0.5186 0.4182
3.52 0.5407 0.5030 0.4149
3.54 0.5350 0.4982 0.4156
3.56 0.5183 0.5104 0.4193
3.58 0.4910 0.5438 0.4238
3.60 0.4543 0.6008 0.4268
3.62 0.4103 0.6813 0.4277
3.64 0.3620 0.7829 0.4282
3.66 0.3125 0.9009 0.4332
3.68 0.2647 1.0280 0.4492
3.70 0.2213 1.1541 0.4825
3.72 0.1839 1.2671 0.5366
3.74 0.1530 1.3544 0.6109
3.76 0.1284 1.4051 0.7002
3.78 0.1096 1.4136 0.7960
3.80 0.0960 1.3812 0.8886
3.82 0.0873 1.3177 0.9695
3.84 0.0838 1.2400 1.0335
3.86 0.0870 1.1683 1.0794
3.88 0.0995 1.1219 1.1104
3.90 0.1263 1.1136 1.1328
3.92 0.1751 1.1464 1.1548
3.94 0.2566 1.2118 1.1838
3.96 0.3830 1.2925 1.2239
3.98 0.5654 1.3673 1.2744
4.00 0.8086 1.4172 1.3301
4.02 1.1069 1.4304 1.3821
4.04 1.4429 1.4050 1.4210
4.06 1.7902 1.3478 1.4404
4.08 2.1211 1.2714 1.4391
4.10 2.4138 1.1907 1.4241
4.12 2.6560 1.1192 1.4098
4.14 2.8413 1.0665 1.4150
4.16 2.9614 1.0363 1.4576
4.18 3.0015 1.0262 1.5474
4.20 2.9427 1.0292 1.6810
4.22 2.7724 1.0363 1.8416
4.24 2.4963 1.0410 2.0025
4.26 2.1431 1.0416 2.1350
4.28 1.7596 1.0423 2.2166
4.30 1.3971 1.0531 2.2364
4.32 1.0979 1.0865 2.1958
4.34 0.8859 1.1553 2.1060
4.36 0.7659 1.2685 1.9832
4.38 0.7277 1.4266 1.8437
4.40 0.7530 1.6185 1.7024
4.42 0.8204 1.8201 1.5710
4.44 0.9091 1.9984 1.4579
4.46 1.0007 2.1198 1.3673
4.48 1.0803 2.1605 1.2983
4.50 1.1376 2.1145 1.2450
4.52 1.1677 1.9947 1.1992
4.54 1.1724 1.8281 1.1532
4.56 1.1607 1.6456 1.1037
4.58 1.1477 1.4735 1.0524
4.60 1.1526 1.3282 1.0051
4.62 1.1931 1.2158 0.9683
4.64 1.2790 1.1351 0.9470
4.66 1.4056 1.0812 0.9418
4.68 1.5516 1.0485 0.9496
4.70 1.6831 1.0312 0.9643
4.72 1.7639 1.0242 0.9789
4.74 1.7686 1.0222 0.9876
4.76 1.6918 1.0200 0.9867
4.78 1.5520 1.0128 0.9757
4.80 1.3848 0.9968 0.9564
4.82 1.2308 0.9698 0.9325
4.84 1.1227 0.9320 0.9082
4.86 1.0753 0.8862 0.8874
4.88 1.0832 0.8368 0.8729
4.90 1.1245 0.7889 0.8656
4.92 1.1698 0.7468 0.8645
4.94 1.1925 0.7130 0.8670
4.96 1.1766 0.6876 0.8697
4.98 1.1202 0.6691 0.8691
5.00 1.0334 0.6551 0.8627
5.02 0.9322 0.6433 0.8495
5.04 0.8326 0.6322 0.8300
5.06 0.7460 0.6210 0.8060
5.08 0.6774 0.6099 0.7803
5.10 0.6273 0.5996 0.7554
5.12 0.5935 0.5906 0.7335
5.14 0.5730 0.5834 0.7160
5.16 0.5633 0.5779 0.7032
5.18 0.5627 0.5739 0.6944
5.20 0.5702 0.5708 0.6884
5.22 0.5851 0.5686 0.6834
5.24 0.6071 0.5672 0.6777
5.26 0.6351 0.5670 0.6695
5.28 0.6673 0.5686 0.6583
5.30 0.7003 0.5730 0.6442
5.32 0.7296 0.5807 0.6280
5.34 0.7507 0.5924 0.6115
5.36 0.7603 0.6074 0.5958
5.38 0.7574 0.6248 0.5822
5.40 0.7437 0.6423 0.5709
5.42 0.7228 0.6572 0.5620
5.44 0.6989 0.6666 0.5550
5.46 0.6758 0.6685 0.5493
5.48 0.6556 0.6619 0.5446
5.50 0.6390 0.6474 0.5402
5.52 0.6259 0.6272 0.5357
5.54 0.6157 0.6040 0.5309
5.56 0.6078 0.5806 0.5257
5.58 0.6020 0.5594 0.5202
5.60 0.5981 0.5417 0.5151
5.62 0.5958 0.5280 0.5110
5.64 0.5942 0.5180 0.5088
5.66 0.5924 0.5109 0.5092
5.68 0.5892 0.5053 0.5125
5.70 0.5836 0.5001 0.5184
5.72 0.5748 0.4941 0.5257
5.74 0.5625 0.4868 0.5325
5.76 0.5465 0.4781 0.5361
5.78 0.5272 0.4685 0.5343
5.80 0.5056 0.4591 0.5251
5.82 0.4826 0.4511 0.5083
5.84 0.4593 0.4454 0.4850
5.86 0.4363 0.4425 0.4575
5.88 0.4143 0.4427 0.4289
5.90 0.3932 0.4455 0.4019
5.92 0.3728 0.4501 0.3786
5.94 0.3531 0.4556 0.3603
5.96 0.3339 0.4614 0.3468
5.98 0.3151 0.4668 0.3375
6.00 0.2969 0.4720 0.3312
6.02 0.2795 0.4775 0.3267
6.04 0.2633 0.4841 0.3230
6.06 0.2490 0.4923 0.3199
6.08 0.2372 0.5020 0.3173
6.10 0.2285 0.5125 0.3158
6.12 0.2235 0.5219 0.3161
6.14 0.2221 0.5282 0.3189
6.16 0.2238 0.5294 0.3245
6.18 0.2277 0.5242 0.3330
6.20 0.2328 0.5126 0.3437
6.22 0.2381 0.4954 0.3558
6.24 0.2428 0.4746 0.3681
6.26 0.2465 0.4524 0.3794
6.28 0.2487 0.4310 0.3886
6.30 0.2489 0.4123 0.3950
6.32 0.2466 0.3978 0.3982
6.34 0.2415 0.3885 0.3983
6.36 0.2337 0.3844 0.3959
6.38 0.2240 0.3853 0.3916
6.40 0.2137 0.3904 0.3866
6.42 0.2040 0.3985 0.3818
6.44 0.1958 0.4085 0.3780
6.46 0.1896 0.4190 0.3759
6.48 0.1851 0.4290 0.3756
6.50 0.1822 0.4377 0.3770
6.52 0.1804 0.4447 0.3799
6.54 0.1799 0.4500 0.3841
6.56 0.1808 0.4537 0.3893
6.58 0.1837 0.4564 0.3956
6.60 0.1888 0.4587 0.4032
6.62 0.1963 0.4612 0.4123
6.64 0.2060 0.4646 0.4229
6.66 0.2177 0.4692 0.4346
6.68 0.2313 0.4754 0.4466
6.70 0.2465 0.4834 0.4581
6.72 0.2636 0.4928 0.4683
6.74 0.2827 0.5030 0.4764
6.76 0.3038 0.5138 0.4823
6.78 0.3262 0.5248 0.4861
6.80 0.3489 0.5361 0.4883
6.82 0.3703 0.5484 0.4900
6.84 0.3890 0.5626 0.4927
6.86 0.4038 0.5790 0.4979
6.88 0.4141 0.5979 0.5076
```

Each is summed from zero, a row standing for 0.01 eV on either side, and the table gives the photon energy by which the area reaches each value. Areas are used since the mesh leaves spikes in the curve itself.

| Area under ε₂ from zero (eV) | Reached at rest by (eV) | At 300 K, pattern 1 (eV) | At 300 K, pattern 2 (eV) | Shift (meV) |
| --- | --- | --- | --- | --- |
| 0.01 | 2.933 | 2.384 | 2.399 | −541 ± 8 |
| 0.03 | 3.093 | 2.589 | 2.632 | −482 ± 22 |
| 0.1 | 3.266 | 2.922 | 2.945 | −332 ± 11 |
| 0.3 | 3.685 | 3.466 | 3.401 | −252 ± 33 |
| 1 | 4.278 | 4.124 | 4.194 | −119 ± 35 |

The area in each window, in eV, shows how the motion changes the absorption there.

| Window (eV) | At rest | At 300 K |
| --- | --- | --- |
| 2.0 to 2.5 | 0.0000 | 0.0168 ± 0.0026 |
| 2.5 to 3.0 | 0.0200 | 0.1034 ± 0.0038 |
| 3.0 to 3.5 | 0.1981 | 0.2106 ± 0.0189 |
| 3.5 to 4.0 | 0.1463 | 0.4486 ± 0.0708 |
| 4.0 to 4.5 | 0.8572 | 0.7542 ± 0.0831 |
| 4.5 to 5.0 | 0.6491 | 0.5163 ± 0.0331 |
| 5.0 to 5.5 | 0.3441 | 0.3199 ± 0.0159 |
| 5.5 to 6.0 | 0.2550 | 0.2446 ± 0.0050 |
| 6.0 to 6.5 | 0.1157 | 0.2037 ± 0.0244 |

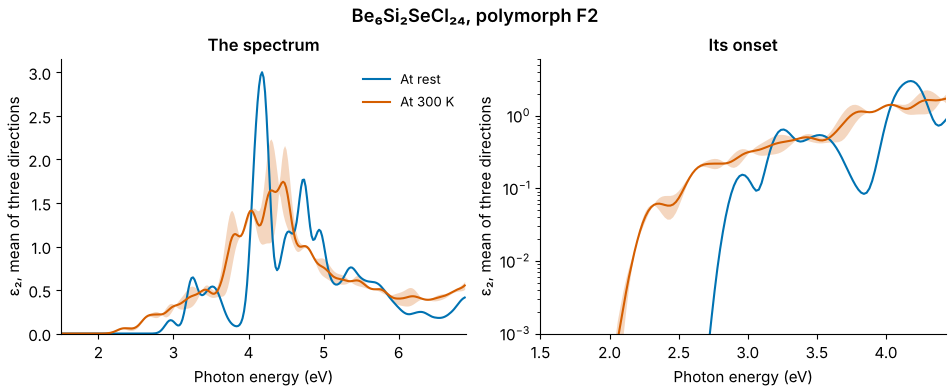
The imaginary part of the permittivity in a supercell of 66 atoms, at rest and displaced as at 300 K, on a linear and a logarithmic scale. The shading spans the two pairs of arrangements. Both curves have the same Gaussian smearing of 0.1 eV.

### Limits

The mesh's least gap at rest is 2.90 eV, against 2.89 eV at the wave vectors where the gap's shift is followed. A mesh this coarse can leave false peaks in either curve, and no finer one was tried.

The smallest areas can follow the smearing's tail and each arrangement's outermost levels, whose least gaps on the mesh are 2.34, 2.19, 2.71 and 2.30 eV. Those depend on the supercell's size, so these shifts aren't the gap's.

Electrons and holes don't interact, the gap is that of r²SCAN+rVV10, and spin–orbit coupling, thermal expansion and polar waves longer than the supercell are left out.

The bars are half the difference between two pairs of arrangements, and at least one in the last digit. They cover sampling alone, and two pairs can agree by chance.

The displacements are those of PET-MAD's harmonic phonons, and DFT's restoring work on them is 1.11 times the harmonic one.

### Wall time and hardware

VASP, r²SCAN+rVV10, self-consistent density and optical spectrum of a supercell of 66 atoms: 8 min of wall time in one run, on 60 virtual x86-64 CPUs of shared hosts, with one rank on each or on every other one
VASP, r²SCAN+rVV10, self-consistent density and optical spectrum of a supercell of 66 atoms: a median of 11 min of wall time each (10 to 12 over 4 runs, to the nearest minute), on 16 virtual x86-64 CPUs of shared hosts
